# Growing a film: the amorphous limit and substrates: Cs3ReS3F, polymorph S3

The nominal charges in Cs3ReS3F are Cs +1, Re +4, S -2 and F -1.

Five copies of S1, of 96 atoms each, were melted in the learned potential at 3200 K, which is superheated and no melting point, and held there for 8 ps. Each liquid was relaxed as it stood, and also cooled from 2400 to 640 K at 55 K/ps and then relaxed.

To melt it, the crystal was expanded and heated in steps. The slowest element's mean square displacement in each step, as the median of the five, and then in each held liquid over its second half:
```
1200 K  0.56 Å²
1600 K  1.26 Å²
2000 K  2.72 Å²
2500 K  3.47 Å²
3200 K  6.67 Å²
in the liquids: 13.1 10.9 23.7 13.5 11.7 Å²
```

Energies in meV/atom at 0 K. Strongest Bragg peak (S1 has 0.42; above 0.5 not counted as a glass, a test that a recrystallised sample would pass here). Share of the nominal anions bonded to another one.
```
melt  quench   E - E(S1)  V/V(S1)  Bragg peak  paired anions
   1  at once     +172.3     1.12        0.10           0.08
   2  at once     +142.5     1.12        0.14           0.08
   3  at once     +152.6     1.09        0.08           0.12
   4  at once     +169.4     1.08        0.08           0.08
   5  at once     +144.1     1.07        0.09           0.17
   1  cooled      +129.1     1.11        0.13           0.08
   2  cooled      +119.9     1.10        0.09           0.04
   3  cooled       +82.8     1.13        0.10           0.10
   4  cooled      +147.7     1.10        0.08           0.08
   5  cooled      +112.8     1.08        0.10           0.08
at once: 5 glasses, lowest +142.5, mean +156.2, standard deviation 14.0
cooled: 5 glasses, lowest +82.8, mean +118.5, standard deviation 23.8
```

The samples are small and were cooled in picoseconds, so a real amorphous film would lie lower, and the limit is an upper bound. The standard deviation is between melts, and leaves out the error of the potential. Only lattices were compared, with nothing calculated of the interface or of reactions at it. Matches in large cells often arise by chance. The glasses have more bonds between anions than the crystal, so they aren't quite the same compound in another arrangement. The potential's own check rates its energies of these glasses as unusually uncertain.

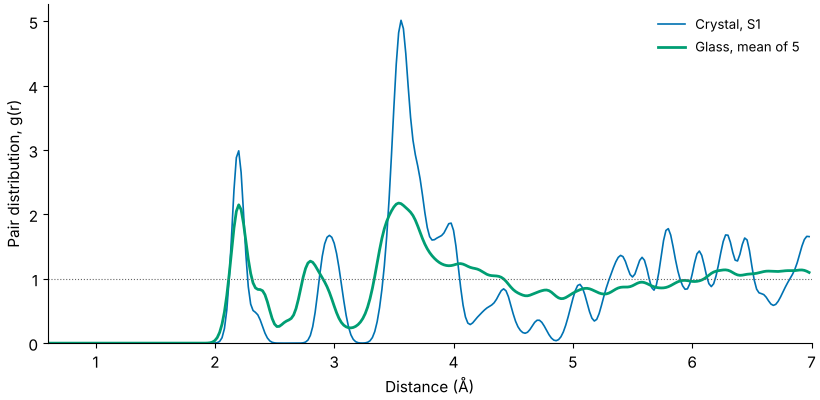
The pair distribution of all atoms in S1 and in the cooled glasses, broadened by 0.05 Å.

Each close polymorph's matches follow. Planes are indexed in the conventional cell on the first line, and a positive strain stretches the film.

```
S3: Cm, a b c 15.616 7.893 8.015, angles 90.0 102.9 90.0, from DFT
substrate  face        film plane  cells, film:substrate  area (Å²)  film's strains (%)
GaP        (0 0 1)     (0 0 1)                       1:4       59.2  -1.48 -2.55
Si         (0 0 1)     (0 0 1)                       1:4       59.1  -1.57 -2.63
NaCl       (0 0 1)     (0 0 1)                       1:4       61.6  +0.55 -0.54
LiF        (0 0 1)     (1 0 0)                       1:8       63.3  +0.77 -0.76
KTaO3      (0 0 1)     (1 0 0)                       1:4       63.4  +0.89 -0.64
GaAs       (0 0 1)     (1 0 0)                       1:4       63.8  +1.22 -0.32
substrates that match: 15 of 29, the first 6 shown
```

```
S1: Cmc2_1, a b c 7.940 16.717 14.958, angles 90.0 90.0 90.0, from DFT
substrates that match: 0 of 29
```

```
S6: Cm, a b c 15.689 7.892 16.183, angles 90.0 106.0 90.0, from DFT
substrate  face        film plane  cells, film:substrate  area (Å²)  film's strains (%)
GaP        (0 0 1)     (0 0 1)                       1:4       59.2  -1.94 -2.54
Si         (0 0 1)     (0 0 1)                       1:4       59.1  -2.02 -2.62
NaCl       (0 0 1)     (0 0 1)                       1:4       61.6  +0.08 -0.53
SrTiO3     (0 0 1)     (0 0 1)                       1:4       60.7  -0.64 -1.24
LiF        (0 0 1)     (0 0 1)                       1:8       63.3  +1.40 +0.78
KTaO3      (0 0 1)     (0 0 1)                       1:4       63.4  +1.52 +0.91
substrates that match: 9 of 29, the first 6 shown
```

```
S8: Cmc2_1, a b c 7.911 15.316 15.841, angles 90.0 90.0 90.0, from DFT
substrate  face        film plane  cells, film:substrate  area (Å²)  film's strains (%)
GaP        (0 0 1)     (0 0 1)                       1:4       59.2  +0.45 -2.77
Si         (0 0 1)     (0 0 1)                       1:4       59.1  +0.36 -2.86
SrTiO3     (0 0 1)     (0 0 1)                       1:4       60.7  +1.78 -1.48
NaCl       (0 0 1)     (0 0 1)                       1:4       61.6  +2.52 -0.77
NdGaO3     (1 0 1)     (0 0 1)                       2:2      119.2  +0.69 -2.28
substrates that match: 5 of 29
```

```
S7: Imm2, a b c 7.870 9.968 12.261, angles 90.0 90.0 90.0, from DFT
substrate  face        film plane  cells, film:substrate  area (Å²)  film's strains (%)
GaP        (0 0 1)     (0 1 1)                       1:4       59.2  -2.27 -2.65
Si         (0 0 1)     (0 1 1)                       1:4       59.1  -2.35 -2.73
NaCl       (0 0 1)     (0 1 1)                       1:4       61.6  -0.25 -0.64
LiF        (0 0 1)     (0 1 1)                       1:8       63.3  +1.06 +0.67
KTaO3      (0 0 1)     (0 1 1)                       1:4       63.4  +1.19 +0.79
SrTiO3     (0 0 1)     (0 1 1)                       1:4       60.7  -0.97 -1.36
substrates that match: 13 of 29, the first 6 shown
```

```
S9: Cm, a b c 14.012 10.235 7.485, angles 90.0 111.4 90.0, from DFT
substrate  face        film plane  cells, film:substrate  area (Å²)  film's strains (%)
Cu         (1 1 1)     (0 1 0)                      1:18       98.8  +1.21 +0.02
substrates that match: 1 of 29
```

```
S2: Cm, a b c 16.801 7.916 17.132, angles 90.0 119.1 90.0, from DFT
substrate  face        film plane  cells, film:substrate  area (Å²)  film's strains (%)
GaP        (0 0 1)     (2 0 -1)                      1:8      118.3  +2.78 -2.83
Si         (0 0 1)     (2 0 -1)                      1:8      118.1  +2.69 -2.91
substrates that match: 2 of 29
```

```
S4: Pmn2_1, a b c 7.898 8.366 15.117, angles 90.0 90.0 90.0, from DFT
substrate  face        film plane  cells, film:substrate  area (Å²)  film's strains (%)
NdGaO3     (1 0 1)     (0 1 0)                       1:2      119.2  +2.01 -2.12
GaP        (0 0 1)     (0 1 0)                       1:8      118.3  +1.76 -2.61
Si         (0 0 1)     (0 1 0)                       1:8      118.1  +1.68 -2.69
substrates that match: 3 of 29
```

```
S5: P2_1/m, a b c 11.248 8.133 11.532, angles 90.0 103.6 90.0, from DFT
substrate  face        film plane  cells, film:substrate  area (Å²)  film's strains (%)
KTaO3      (1 1 0)     (0 0 1)                       1:4       89.7  +0.13 -2.07
MgAl2O4    (1 1 0)     (1 0 0)                       1:2       92.0  -0.84 -1.11
Ge         (1 1 0)     (0 0 1)                       1:4       90.4  +0.54 -1.68
GaAs       (1 1 0)     (0 0 1)                       1:4       90.3  +0.45 -1.76
CdTe       (1 1 0)     (0 0 1)                       1:3       90.3  +0.45 -1.76
InP        (1 1 0)     (1 0 0)                       1:4       98.0  +2.37 +2.09
substrates that match: 10 of 29, the first 6 shown
```

```
S16: P-62c, a b c 8.803 8.803 15.628, angles 90.0 90.0 120.0, from DFT
substrate  face        film plane  cells, film:substrate  area (Å²)  film's strains (%)
LiNbO3     (0 0 0 1)   (0 0 1)                       1:3       68.0  +0.64 +0.64
MgO        (1 1 1)     (0 0 1)                       1:9       68.3  +0.89 +0.89
Cu         (1 1 1)     (0 0 1)                      1:12       65.9  -0.92 -0.92
BaF2       (1 1 1)     (0 0 1)                       1:4       65.8  -0.95 -0.95
Au         (1 1 1)     (0 0 1)                       1:9       65.6  -1.13 -1.13
ZnO        (0 0 0 1)   (0 0 1)                       1:7       63.3  -2.90 -2.90
substrates that match: 6 of 29
```

Those substrates' conventional cells, in Å, as relaxed in r²SCAN+rVV10:
```
GaP      F-43m     5.439 5.439 5.439
Si       Fd-3m     5.434 5.434 5.434
NaCl     Fm-3m     5.551 5.551 5.551
LiF      Fm-3m     3.977 3.977 3.977
KTaO3    Pm-3m     3.982 3.982 3.982
GaAs     F-43m     5.649 5.649 5.649
SrTiO3   Pm-3m     3.897 3.897 3.897
NdGaO3   Pnma      5.504 7.711 5.429
Cu       Fm-3m     3.561 3.561 3.561
MgAl2O4  Fd-3m     8.064 8.064 8.064
Ge       Fd-3m     5.654 5.654 5.654
CdTe     F-43m     6.523 6.523 6.523
InP      F-43m     5.887 5.887 5.887
LiNbO3   R3c       5.115 5.115 13.844
MgO      Fm-3m     4.187 4.187 4.187
BaF2     Fm-3m     6.166 6.166 6.166
Au       Fm-3m     4.103 4.103 4.103
ZnO      P6_3mc    3.231 3.231 5.201
```
